# Absorption with the atoms in motion: Lu2Cr3I12F3, polymorph S1

The nominal charges in Lu2Cr3I12F3 are Lu +3, Cr +3, I -1 and F -1.

## Absorption with the atoms in motion, of Lu2Cr3I12F3 in polymorph S1

Structure: S1 (C2/m), 40 atoms
Spins: parallel (Cr↑, Cr↑, Cr↑, Cr↑, Cr↑, Cr↑), held fully ordered at every temperature; U − J: Cr 2 eV, from the calculation of the Hubbard U

Displacing a supercell's atoms lets light drive transitions that the static crystal forbids, by momentum or by symmetry, and it shifts and smears the allowed ones. So the independent-particle spectrum of the main supercell of 40 atoms, from the calculation of the gap against temperature, is compared at rest and as displaced for 300 K. Each is VASP's, in r²SCAN+rVV10+U at the held density, on a 3×2×2 mesh of 6 distinct wave vectors, with Gaussians of 0.1 eV. It is used up to 5.27 eV, within which the empty bands cover every transition. The density comes from one wave vector and the mesh need not have the crystal's symmetry, so directions that should be alike can differ a little.

### At rest

The least gap on the mesh is 1.4348 eV. VASP printed these diagonal components:

```
  frequency dependent IMAGINARY DIELECTRIC FUNCTION (independent particle, no local field effects) density-density
     E(ev)      X         Y         Z
    0.500000    0.000000    0.000000    0.000000
    0.600000    0.000000    0.000000    0.000000
    0.700000    0.000000    0.000000    0.000000
    0.800000    0.000000    0.000000    0.000000
    0.900000    0.000000    0.000000    0.000000
    1.000000    0.000000    0.000000    0.000000
    1.100000    0.000000    0.000000    0.000000
    1.200000    0.000002    0.000008    0.000016
    1.300000    0.000089    0.000627    0.000674
    1.400000    0.001773    0.009305    0.005044
    1.500000    0.022417    0.037439    0.030817
    1.600000    0.113880    0.150202    0.180333
    1.700000    0.416800    0.558672    0.515702
    1.800000    1.483531    1.401298    1.174003
    1.900000    2.629526    2.586237    2.601762
    2.000000    3.172142    3.765542    3.225696
    2.100000    3.895324    4.099343    2.300455
    2.200000    3.631025    3.324029    2.042796
    2.300000    3.159697    3.435680    2.279429
    2.400000    3.084201    3.940231    2.574683
    2.500000    2.903908    3.308906    2.332668
    2.600000    2.817206    2.339131    1.840956
    2.700000    2.183133    1.968746    1.385468
    2.800000    1.930566    2.272177    1.473899
    2.900000    2.214052    2.473706    1.868145
    3.000000    2.420952    2.526289    2.008707
    3.100000    1.990884    2.510788    2.003794
    3.200000    1.755346    2.150614    1.929829
    3.300000    1.925752    1.779627    1.833266
    3.400000    2.159597    2.158525    2.139015
    3.500000    2.351501    3.234444    2.683441
    3.600000    2.965025    3.623177    2.657609
    3.700000    3.380436    2.908669    2.564031
    3.800000    3.155472    2.610726    2.367448
    3.900000    2.857305    2.924684    2.111019
    4.000000    3.289906    3.371790    2.709881
    4.100000    3.661578    3.831534    3.373821
    4.200000    3.521366    3.993370    3.282466
    4.300000    3.496549    3.755027    3.143566
    4.400000    3.452228    3.117575    2.909173
    4.500000    3.139561    3.228785    2.857899
    4.600000    3.123811    3.412880    2.872110
    4.700000    3.061629    3.191192    2.844216
    4.800000    3.027303    3.034754    3.012580
    4.900000    3.240244    3.180733    3.397838
    5.000000    3.222893    2.925084    3.654771
    5.100000    3.136809    2.684192    3.575220
    5.200000    3.164615    2.730304    3.280211
```

### At 300 K, pattern 1, forward

The least gap on the mesh is 1.3675 eV. VASP printed these diagonal components:

```
  frequency dependent IMAGINARY DIELECTRIC FUNCTION (independent particle, no local field effects) density-density
     E(ev)      X         Y         Z
    0.500000    0.000000    0.000000    0.000000
    0.600000    0.000000    0.000000    0.000000
    0.700000    0.000000    0.000000    0.000000
    0.800000    0.000000    0.000000    0.000000
    0.900000    0.000000    0.000000    0.000000
    1.000000    0.000000    0.000000    0.000000
    1.100000    0.000004    0.000004    0.000013
    1.200000    0.000368    0.000304    0.001125
    1.300000    0.005122    0.004692    0.015249
    1.400000    0.036468    0.034869    0.065404
    1.500000    0.185167    0.190135    0.248939
    1.600000    0.478538    0.593819    0.544555
    1.700000    0.981381    1.474491    0.930071
    1.800000    1.727610    2.112170    1.511101
    1.900000    2.581325    2.522402    2.078862
    2.000000    3.409269    2.844920    2.467695
    2.100000    3.589997    2.944063    2.754924
    2.200000    3.487633    3.494023    2.305950
    2.300000    3.337379    3.579428    2.170382
    2.400000    3.206624    3.118766    2.235085
    2.500000    2.934282    2.951811    2.206403
    2.600000    2.499600    2.533662    1.954156
    2.700000    2.346164    2.292166    1.774926
    2.800000    2.233155    2.499454    1.629337
    2.900000    1.996544    2.532863    1.676338
    3.000000    1.951136    2.372873    1.773619
    3.100000    1.868273    2.126941    1.727536
    3.200000    1.658277    1.836924    1.835861
    3.300000    1.604476    1.986670    1.835860
    3.400000    1.770237    2.533278    1.988730
    3.500000    2.137159    2.976689    2.138223
    3.600000    2.648518    2.940892    2.229532
    3.700000    2.989529    2.731163    2.617582
    3.800000    2.924991    2.778324    2.795639
    3.900000    3.077180    3.221554    2.798630
    4.000000    3.460901    3.771039    2.910007
    4.100000    3.702155    3.951706    3.249423
    4.200000    3.596426    3.714496    3.337592
    4.300000    3.580224    3.416359    3.208250
    4.400000    3.454202    3.235938    3.022628
    4.500000    3.464647    3.257787    2.915969
    4.600000    3.326144    3.314387    2.961912
    4.700000    3.161056    3.231541    3.058585
    4.800000    3.140759    3.132612    3.242096
    4.900000    3.225302    3.069756    3.290777
    5.000000    3.272391    2.976625    3.310125
    5.100000    3.059679    2.839717    3.397234
    5.200000    3.005026    2.736440    3.364265
```

### At 300 K, pattern 1, reversed

The least gap on the mesh is 1.0304 eV. VASP printed these diagonal components:

```
  frequency dependent IMAGINARY DIELECTRIC FUNCTION (independent particle, no local field effects) density-density
     E(ev)      X         Y         Z
    0.500000    0.000000    0.000000    0.000000
    0.600000    0.000000    0.000000    0.000000
    0.700000    0.000000    0.000000    0.000000
    0.800000    0.000021    0.000020    0.000085
    0.900000    0.000835    0.000849    0.003553
    1.000000    0.007551    0.010122    0.025074
    1.100000    0.057345    0.110698    0.103874
    1.200000    0.239115    0.427563    0.295521
    1.300000    0.841213    0.595433    0.382941
    1.400000    1.830525    0.703559    0.591573
    1.500000    1.935182    0.873297    1.011337
    1.600000    1.664086    1.439251    1.546264
    1.700000    1.985167    2.285861    1.954181
    1.800000    2.819508    3.151185    2.625077
    1.900000    3.382054    3.420411    2.950038
    2.000000    3.336543    3.738068    2.276648
    2.100000    3.090518    4.134370    2.176678
    2.200000    2.829400    3.706722    2.370552
    2.300000    2.974171    3.196371    2.238089
    2.400000    2.874385    3.110200    1.985352
    2.500000    2.534832    2.652507    1.878351
    2.600000    2.412935    2.511426    1.850746
    2.700000    2.347405    2.486832    1.968903
    2.800000    2.180871    2.305160    1.885144
    2.900000    1.932487    2.102896    1.842680
    3.000000    1.721551    1.936013    1.849403
    3.100000    1.793516    1.917226    1.795360
    3.200000    2.039761    2.039635    1.835058
    3.300000    2.208989    2.510170    2.027264
    3.400000    2.358753    2.847131    2.183379
    3.500000    2.669032    2.987677    2.221641
    3.600000    2.921844    2.932368    2.383014
    3.700000    3.020070    2.799931    2.462454
    3.800000    3.088155    2.897335    2.570168
    3.900000    3.271489    3.218977    2.848375
    4.000000    3.718727    3.674400    2.826736
    4.100000    3.750700    3.707032    2.603571
    4.200000    3.643511    3.653030    2.694364
    4.300000    3.582956    3.461984    2.913938
    4.400000    3.393814    3.276730    3.035545
    4.500000    3.048710    3.271681    3.083138
    4.600000    2.906568    3.208718    3.092982
    4.700000    2.986263    3.024744    3.088978
    4.800000    3.121593    2.879670    3.119771
    4.900000    3.068546    2.967936    3.250922
    5.000000    2.993591    2.984463    3.247188
    5.100000    2.985860    2.855339    3.286258
    5.200000    2.875512    2.773767    3.167513
```

### At 300 K, pattern 2, forward

The least gap on the mesh is 1.2019 eV. VASP printed these diagonal components:

```
  frequency dependent IMAGINARY DIELECTRIC FUNCTION (independent particle, no local field effects) density-density
     E(ev)      X         Y         Z
    0.500000    0.000000    0.000000    0.000000
    0.600000    0.000000    0.000000    0.000000
    0.700000    0.000000    0.000000    0.000000
    0.800000    0.000000    0.000000    0.000000
    0.900000    0.000000    0.000000    0.000000
    1.000000    0.000073    0.000057    0.000024
    1.100000    0.001685    0.001517    0.001261
    1.200000    0.012342    0.016757    0.026371
    1.300000    0.140584    0.136874    0.171845
    1.400000    0.870044    0.518978    0.377055
    1.500000    2.183033    1.012422    0.545756
    1.600000    2.992831    1.304649    0.739902
    1.700000    2.789866    1.636962    1.194947
    1.800000    2.853120    2.504156    2.138670
    1.900000    3.763586    3.723423    2.796482
    2.000000    4.188107    3.803390    2.645764
    2.100000    3.618165    3.214949    2.462000
    2.200000    3.382922    3.352849    2.392576
    2.300000    3.304938    3.764943    2.268170
    2.400000    3.008265    3.543673    2.219327
    2.500000    3.001177    3.074577    2.228850
    2.600000    2.865531    2.761769    2.135272
    2.700000    2.477477    2.607843    1.874179
    2.800000    2.360678    2.617205    1.792432
    2.900000    2.271591    2.455645    1.769972
    3.000000    2.094428    2.085852    1.647739
    3.100000    1.880977    1.950936    1.707558
    3.200000    1.801555    1.798634    1.928517
    3.300000    1.919187    1.943467    2.020687
    3.400000    2.094191    2.340766    2.214743
    3.500000    2.410598    2.633547    2.440702
    3.600000    2.878706    2.979414    2.511035
    3.700000    3.050558    3.077567    2.425701
    3.800000    3.098034    3.006598    2.367939
    3.900000    2.980509    3.201476    2.454326
    4.000000    3.101695    3.567563    2.812692
    4.100000    3.580020    3.787554    3.231405
    4.200000    3.571657    3.882759    3.226899
    4.300000    3.205068    3.711583    3.053087
    4.400000    3.238407    3.307517    3.005316
    4.500000    3.114424    3.199937    2.980051
    4.600000    2.944015    3.112024    3.015087
    4.700000    2.985768    2.987576    2.944303
    4.800000    3.008792    3.019911    3.135170
    4.900000    2.952970    2.872256    3.283273
    5.000000    2.988702    2.825098    3.285526
    5.100000    3.109936    2.787732    3.327256
    5.200000    3.113811    2.681852    3.192394
```

### At 300 K, pattern 2, reversed

The least gap on the mesh is 1.3307 eV. VASP printed these diagonal components:

```
  frequency dependent IMAGINARY DIELECTRIC FUNCTION (independent particle, no local field effects) density-density
     E(ev)      X         Y         Z
    0.500000    0.000000    0.000000    0.000000
    0.600000    0.000000    0.000000    0.000000
    0.700000    0.000000    0.000000    0.000000
    0.800000    0.000000    0.000000    0.000000
    0.900000    0.000000    0.000000    0.000000
    1.000000    0.000000    0.000000    0.000000
    1.100000    0.000002    0.000001    0.000001
    1.200000    0.000210    0.000166    0.000141
    1.300000    0.004364    0.006486    0.007349
    1.400000    0.035881    0.079919    0.098671
    1.500000    0.125727    0.341778    0.341095
    1.600000    0.250659    0.768419    0.656409
    1.700000    0.661552    1.499630    1.436602
    1.800000    1.425317    2.496037    2.525714
    1.900000    2.051820    2.993842    2.803479
    2.000000    2.589352    3.476993    2.378365
    2.100000    3.376398    3.731333    2.475126
    2.200000    3.813631    3.583937    2.481703
    2.300000    3.383805    3.410416    2.166149
    2.400000    3.018383    2.922591    1.744550
    2.500000    2.758263    2.395733    1.482451
    2.600000    2.285294    2.330348    1.613669
    2.700000    1.841115    2.346069    1.739013
    2.800000    1.816949    2.186483    1.680362
    2.900000    1.809246    2.107165    1.854317
    3.000000    1.777168    2.089170    2.008243
    3.100000    1.896784    2.069972    1.902123
    3.200000    1.915127    2.122671    1.937476
    3.300000    1.994322    2.448804    2.052005
    3.400000    2.195979    2.917741    2.261924
    3.500000    2.652762    2.930052    2.257435
    3.600000    2.773426    2.994159    2.225724
    3.700000    2.888133    3.106933    2.443045
    3.800000    3.256492    3.164045    2.614095
    3.900000    3.477985    3.497435    2.658322
    4.000000    3.640015    3.798296    2.933591
    4.100000    3.743528    3.790238    3.139983
    4.200000    3.668772    3.565693    2.983411
    4.300000    3.679511    3.460128    2.876900
    4.400000    3.506074    3.327547    2.923061
    4.500000    3.175970    3.221673    3.118004
    4.600000    2.994726    3.297083    3.128072
    4.700000    3.086646    3.267105    3.047476
    4.800000    3.290720    3.125163    3.177780
    4.900000    3.382963    3.042234    3.310994
    5.000000    3.508888    2.984688    3.462252
    5.100000    3.416225    2.848576    3.317940
    5.200000    3.396214    2.880817    3.159922
```

### The onset and the weight

VASP's data file has the same curves more finely. Averaged over the three directions, over steps of 0.02 eV, and over each pair of arrangements, they are:

```
E (eV), at rest, pattern 1, pattern 2
0.82 0.0000 0.0001 0.0000
0.84 0.0000 0.0001 0.0000
0.86 0.0000 0.0002 0.0000
0.88 0.0000 0.0005 0.0000
0.90 0.0000 0.0009 0.0000
0.92 0.0000 0.0015 0.0000
0.94 0.0000 0.0023 0.0000
0.96 0.0000 0.0035 0.0000
0.98 0.0000 0.0051 0.0000
1.00 0.0000 0.0072 0.0000
1.02 0.0000 0.0102 0.0001
1.04 0.0000 0.0148 0.0001
1.06 0.0000 0.0217 0.0002
1.08 0.0000 0.0317 0.0004
1.10 0.0000 0.0456 0.0008
1.12 0.0000 0.0635 0.0013
1.14 0.0000 0.0850 0.0022
1.16 0.0000 0.1092 0.0035
1.18 0.0000 0.1348 0.0058
1.20 0.0000 0.1606 0.0095
1.22 0.0000 0.1863 0.0151
1.24 0.0001 0.2123 0.0237
1.26 0.0001 0.2400 0.0364
1.28 0.0002 0.2714 0.0542
1.30 0.0005 0.3078 0.0784
1.32 0.0008 0.3499 0.1103
1.34 0.0015 0.3968 0.1509
1.36 0.0024 0.4464 0.2011
1.38 0.0036 0.4961 0.2611
1.40 0.0054 0.5435 0.3306
1.42 0.0078 0.5874 0.4086
1.44 0.0110 0.6276 0.4931
1.46 0.0154 0.6653 0.5815
1.48 0.0217 0.7022 0.6708
1.50 0.0304 0.7409 0.7580
1.52 0.0428 0.7841 0.8408
1.54 0.0598 0.8342 0.9178
1.56 0.0825 0.8936 0.9888
1.58 0.1118 0.9637 1.0550
1.60 0.1487 1.0451 1.1189
1.62 0.1943 1.1376 1.1840
1.64 0.2499 1.2402 1.2543
1.66 0.3174 1.3523 1.3342
1.68 0.3992 1.4731 1.4276
1.70 0.4984 1.6024 1.5378
1.72 0.6183 1.7396 1.6663
1.74 0.7623 1.8835 1.8129
1.76 0.9331 2.0318 1.9749
1.78 1.1311 2.1803 2.1473
1.80 1.3542 2.3238 2.3236
1.82 1.5974 2.4569 2.4960
1.84 1.8530 2.5749 2.6572
1.86 2.1121 2.6752 2.8009
1.88 2.3654 2.7569 2.9228
1.90 2.6045 2.8216 3.0206
1.92 2.8216 2.8726 3.0938
1.94 3.0108 2.9137 3.1434
1.96 3.1685 2.9488 3.1717
1.98 3.2932 2.9810 3.1823
2.00 3.3859 3.0122 3.1799
2.02 3.4486 3.0425 3.1700
2.04 3.4832 3.0706 3.1582
2.06 3.4911 3.0938 3.1490
2.08 3.4731 3.1091 3.1450
2.10 3.4303 3.1144 3.1466
2.12 3.3651 3.1095 3.1522
2.14 3.2819 3.0958 3.1593
2.16 3.1871 3.0765 3.1654
2.18 3.0898 3.0546 3.1686
2.20 3.0005 3.0324 3.1676
2.22 2.9304 3.0107 3.1611
2.24 2.8889 2.9891 3.1475
2.26 2.8813 2.9667 3.1251
2.28 2.9070 2.9424 3.0925
2.30 2.9592 2.9158 3.0491
2.32 3.0269 2.8869 2.9961
2.34 3.0965 2.8560 2.9359
2.36 3.1549 2.8236 2.8717
2.38 3.1911 2.7900 2.8066
2.40 3.1977 2.7549 2.7430
2.42 3.1721 2.7176 2.6827
2.44 3.1170 2.6767 2.6267
2.46 3.0389 2.6312 2.5756
2.48 2.9467 2.5806 2.5302
2.50 2.8485 2.5263 2.4905
2.52 2.7492 2.4706 2.4560
2.54 2.6499 2.4170 2.4251
2.56 2.5489 2.3685 2.3955
2.58 2.4434 2.3274 2.3649
2.60 2.3322 2.2942 2.3318
2.62 2.2172 2.2682 2.2957
2.64 2.1038 2.2478 2.2574
2.66 1.9994 2.2311 2.2186
2.68 1.9120 2.2165 2.1814
2.70 1.8474 2.2027 2.1480
2.72 1.8092 2.1890 2.1202
2.74 1.7976 2.1747 2.0994
2.76 1.8104 2.1591 2.0858
2.78 1.8438 2.1416 2.0786
2.80 1.8928 2.1221 2.0758
2.82 1.9518 2.1006 2.0746
2.84 2.0148 2.0781 2.0724
2.86 2.0769 2.0556 2.0671
2.88 2.1343 2.0341 2.0578
2.90 2.1848 2.0141 2.0444
2.92 2.2278 1.9958 2.0277
2.94 2.2633 1.9790 2.0087
2.96 2.2910 1.9633 1.9888
2.98 2.3097 1.9485 1.9691
3.00 2.3178 1.9341 1.9506
3.02 2.3132 1.9202 1.9342
3.04 2.2946 1.9066 1.9208
3.06 2.2623 1.8936 1.9109
3.08 2.2189 1.8817 1.9046
3.10 2.1684 1.8716 1.9016
3.12 2.1158 1.8642 1.9011
3.14 2.0658 1.8602 1.9025
3.16 2.0207 1.8602 1.9054
3.18 1.9810 1.8648 1.9100
3.20 1.9454 1.8746 1.9176
3.22 1.9128 1.8907 1.9301
3.24 1.8833 1.9139 1.9496
3.26 1.8596 1.9451 1.9781
3.28 1.8460 1.9839 2.0163
3.30 1.8474 2.0292 2.0635
3.32 1.8680 2.0787 2.1175
3.34 1.9098 2.1300 2.1750
3.36 1.9727 2.1811 2.2324
3.38 2.0548 2.2312 2.2870
3.40 2.1532 2.2802 2.3373
3.42 2.2642 2.3288 2.3835
3.44 2.3841 2.3777 2.4268
3.46 2.5091 2.4268 2.4690
3.48 2.6347 2.4753 2.5114
3.50 2.7558 2.5215 2.5542
3.52 2.8658 2.5635 2.5963
3.54 2.9577 2.5998 2.6359
3.56 3.0257 2.6300 2.6714
3.58 3.0664 2.6548 2.7016
3.60 3.0806 2.6759 2.7268
3.62 3.0730 2.6954 2.7485
3.64 3.0506 2.7145 2.7686
3.66 3.0203 2.7338 2.7890
3.68 2.9865 2.7526 2.8102
3.70 2.9509 2.7700 2.8319
3.72 2.9121 2.7852 2.8528
3.74 2.8685 2.7983 2.8717
3.76 2.8192 2.8107 2.8883
3.78 2.7656 2.8246 2.9032
3.80 2.7115 2.8429 2.9180
3.82 2.6625 2.8685 2.9345
3.84 2.6247 2.9039 2.9545
3.86 2.6042 2.9502 2.9791
3.88 2.6056 3.0073 3.0092
3.90 2.6327 3.0730 3.0454
3.92 2.6870 3.1439 3.0879
3.94 2.7676 3.2155 3.1364
3.96 2.8716 3.2831 3.1904
3.98 2.9930 3.3431 3.2486
4.00 3.1239 3.3929 3.3090
4.02 3.2552 3.4320 3.3690
4.04 3.3774 3.4605 3.4258
4.06 3.4826 3.4796 3.4760
4.08 3.5646 3.4903 3.5166
4.10 3.6207 3.4937 3.5445
4.12 3.6508 3.4907 3.5581
4.14 3.6581 3.4824 3.5568
4.16 3.6476 3.4701 3.5417
4.18 3.6259 3.4555 3.5158
4.20 3.5991 3.4399 3.4831
4.22 3.5719 3.4246 3.4478
4.24 3.5468 3.4098 3.4136
4.26 3.5229 3.3950 3.3827
4.28 3.4970 3.3790 3.3555
4.30 3.4644 3.3604 3.3311
4.32 3.4211 3.3386 3.3082
4.34 3.3653 3.3137 3.2857
4.36 3.2991 3.2872 3.2629
4.38 3.2281 3.2608 3.2401
4.40 3.1605 3.2367 3.2181
4.42 3.1050 3.2164 3.1974
4.44 3.0684 3.2005 3.1786
4.46 3.0533 3.1888 3.1621
4.48 3.0577 3.1803 3.1476
4.50 3.0758 3.1737 3.1351
4.52 3.0997 3.1677 3.1239
4.54 3.1219 3.1613 3.1135
4.56 3.1367 3.1538 3.1032
4.58 3.1414 3.1450 3.0927
4.60 3.1357 3.1351 3.0818
4.62 3.1214 3.1244 3.0711
4.64 3.1013 3.1139 3.0616
4.66 3.0781 3.1043 3.0545
4.68 3.0544 3.0968 3.0514
4.70 3.0326 3.0921 3.0535
4.72 3.0146 3.0904 3.0613
4.74 3.0025 3.0915 3.0744
4.76 2.9987 3.0949 3.0912
4.78 3.0057 3.1000 3.1094
4.80 3.0258 3.1061 3.1260
4.82 3.0598 3.1132 3.1382
4.84 3.1066 3.1210 3.1448
4.86 3.1623 3.1295 3.1460
4.88 3.2203 3.1379 3.1436
4.90 3.2720 3.1454 3.1410
4.92 3.3096 3.1505 3.1409
4.94 3.3274 3.1519 3.1454
4.96 3.3237 3.1489 3.1543
4.98 3.3015 3.1414 3.1655
5.00 3.2673 3.1306 3.1755
5.02 3.2290 3.1179 3.1807
5.04 3.1935 3.1049 3.1786
5.06 3.1651 3.0926 3.1688
5.08 3.1453 3.0814 3.1532
5.10 3.1323 3.0706 3.1346
5.12 3.1231 3.0593 3.1164
5.14 3.1140 3.0460 3.1009
5.16 3.1015 3.0298 3.0888
5.18 3.0833 3.0100 3.0794
5.20 3.0579 2.9869 3.0707
5.22 3.0256 2.9616 3.0606
5.24 2.9877 2.9353 3.0471
```

Each is summed from zero, a row standing for 0.01 eV on either side, and the table gives the photon energy by which the area reaches each value. Areas are used since the mesh leaves spikes in the curve itself.

| Area under ε₂ from zero (eV) | Reached at rest by (eV) | At 300 K, pattern 1 (eV) | At 300 K, pattern 2 (eV) | Shift (meV) |
| --- | --- | --- | --- | --- |
| 0.01 | 1.604 | 1.184 | 1.351 | −337 ± 84 |
| 0.03 | 1.680 | 1.282 | 1.420 | −329 ± 69 |
| 0.1 | 1.778 | 1.438 | 1.529 | −295 ± 45 |
| 0.3 | 1.891 | 1.659 | 1.699 | −212 ± 20 |
| 1 | 2.107 | 1.963 | 1.976 | −138 ± 6 |
| 3 | 2.872 | 2.684 | 2.683 | −188 ± 1 |

The area in each window, in eV, shows how the motion changes the absorption there.

| Window (eV) | At rest | At 300 K |
| --- | --- | --- |
| 0.5 to 1.0 | 0.0000 | 0.0002 ± 0.0002 |
| 1.0 to 1.5 | 0.0017 | 0.1090 ± 0.0327 |
| 1.5 to 2.0 | 0.6288 | 0.9841 ± 0.0168 |
| 2.0 to 2.5 | 1.5775 | 1.4787 ± 0.0165 |
| 2.5 to 3.0 | 1.0799 | 1.0830 ± 0.0016 |
| 3.0 to 3.5 | 1.0605 | 1.0354 ± 0.0094 |
| 3.5 to 4.0 | 1.4309 | 1.4383 ± 0.0063 |
| 4.0 to 4.5 | 1.6989 | 1.6831 ± 0.0003 |
| 4.5 to 5.0 | 1.5665 | 1.5591 ± 0.0042 |

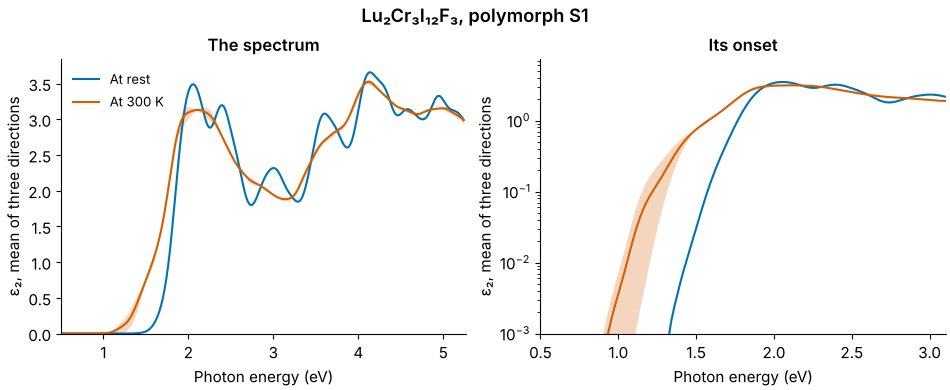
The imaginary part of the permittivity in a supercell of 40 atoms, at rest and displaced as at 300 K, on a linear and a logarithmic scale. The shading spans the two pairs of arrangements. Both curves have the same Gaussian smearing of 0.1 eV.

### Limits

The mesh's least gap at rest is 1.43 eV, against 1.34 eV at the wave vectors where the gap's shift is followed. A mesh this coarse can leave false peaks in either curve, and no finer one was tried.

The smallest areas can follow the smearing's tail and each arrangement's outermost levels, whose least gaps on the mesh are 1.37, 1.03, 1.20 and 1.33 eV. Those depend on the supercell's size, so these shifts aren't the gap's.

Electrons and holes don't interact, the gap is that of r²SCAN+rVV10+U, and spin–orbit coupling, thermal expansion and polar waves longer than the supercell are left out.

The bars are half the difference between two pairs of arrangements, and at least one in the last digit. They cover sampling alone, and two pairs can agree by chance.

The displacements are those of PET-MAD's harmonic phonons, and DFT's restoring work on them is 1.04 times the harmonic one.

### Wall time and hardware

VASP, r²SCAN+rVV10+U with spin, self-consistent density and optical spectrum of a supercell of 40 atoms: 26 min of wall time in one run, on 60 virtual x86-64 CPUs of shared hosts, with one rank on each or on every other one
VASP, r²SCAN+rVV10+U with spin, self-consistent density and optical spectrum of a supercell of 40 atoms: a median of 40 min of wall time each (38 to 67 over 4 runs, to the nearest minute), on 16 virtual x86-64 CPUs of shared hosts
